# Inelastic neutron scattering: Ba5VSe4N2, polymorph S4

The nominal charges in Ba5VSe4N2 are Ba +2, V +4, Se -2 and N -3.

The phonons here are calculated in the learned interatomic potential that was used for the structure search.

A neutron that creates a phonon loses that phonon's energy, so the scattering at each momentum transfer Q maps the spectrum. For one mode of angular frequency ω and eigenvector e, the strength is |Σ b·exp(−Q·U·Q/2)·(Q·e)/√m|²·(n + 1)·ħ/(2ω). Σ runs over the primitive cell's N atoms, b is the natural element's coherent scattering length in pymatgen's table, U the atom's mean square displacement, m its mass and n the mode's occupation. The dynamical matrix is taken at Q with the atoms' positions in its phases, so e already holds the phase factor through which the atoms interfere. S(Q, E) is the sum of the strengths in an energy bin, averaged over the directions of Q, and divided by N and by the bin's width. Modes under 0.1 THz are left out.

## Polymorph S4

The phonons are the learned potential's, from a supercell of 1440 atoms. In each of 40 shells of Q, 0.25 1/Å thick, 100 vectors were drawn at random. The table gives S(Q, E) in thousandths of fm² per meV and atom, averaged over ranges of Q in 1/Å. Empty rows are skipped. Below the optical modes the scattering comes from few of the vectors, and is the least sure. Warming fills the low modes, but its thermal factor also weakens every one-phonon line, so the warm spectrum can lie under the cold one at high energies.

| Energy (meV) | 20 K, Q 0 to 2 | 20 K, Q 2 to 4 | 20 K, Q 4 to 6 | 20 K, Q 6 to 8 | 20 K, Q 8 to 10 | 300 K, Q 2 to 10 |
| --- | --- | --- | --- | --- | --- | --- |
| 0.0 to 2.6 | 0.1 | 8.6 | 29.0 | 44.1 | 91.3 | 271.2 |
| 2.6 to 5.2 | 1.2 | 19.2 | 57.6 | 91.5 | 150.0 | 307.2 |
| 5.2 to 7.8 | 5.4 | 48.9 | 128.4 | 232.1 | 368.9 | 503.6 |
| 7.8 to 10.4 | 6.4 | 53.9 | 143.9 | 252.8 | 408.2 | 426.6 |
| 10.4 to 13.0 | 4.1 | 35.7 | 92.2 | 166.1 | 253.8 | 224.7 |
| 13.0 to 15.6 | 6.7 | 41.3 | 113.5 | 197.0 | 319.4 | 238.0 |
| 15.6 to 18.2 | 7.5 | 51.1 | 128.9 | 244.4 | 350.4 | 250.5 |
| 18.2 to 20.8 | 2.8 | 19.7 | 49.7 | 94.2 | 131.7 | 85.6 |
| 20.8 to 23.4 | 1.2 | 9.5 | 22.1 | 41.2 | 58.9 | 33.5 |
| 23.4 to 26.0 | 0.6 | 6.4 | 14.6 | 23.7 | 33.1 | 18.1 |
| 26.0 to 28.6 | 4.5 | 29.9 | 77.4 | 136.5 | 185.8 | 100.6 |
| 28.6 to 31.2 | 3.4 | 21.5 | 53.8 | 93.3 | 130.1 | 66.0 |
| 31.2 to 33.8 | 3.4 | 24.1 | 64.0 | 108.5 | 148.0 | 74.7 |
| 33.8 to 36.3 | 1.0 | 6.7 | 18.2 | 32.6 | 42.9 | 21.3 |
| 36.3 to 38.9 | 0.3 | 2.2 | 5.3 | 9.7 | 13.3 | 6.3 |
| 38.9 to 41.5 | 0.8 | 5.6 | 14.5 | 23.9 | 34.4 | 15.7 |
| 41.5 to 44.1 | 1.4 | 7.8 | 19.0 | 33.0 | 48.4 | 21.1 |
| 44.1 to 46.7 | 0.6 | 3.0 | 7.8 | 13.8 | 17.6 | 8.2 |
| 46.7 to 49.3 | 1.3 | 8.0 | 20.8 | 36.1 | 55.2 | 22.9 |
| 49.3 to 51.9 | 1.6 | 9.4 | 21.7 | 39.4 | 57.6 | 24.2 |
| 51.9 to 54.5 | 1.4 | 7.7 | 18.9 | 33.4 | 48.3 | 20.2 |
| 62.3 to 64.9 | 0.3 | 3.5 | 9.6 | 16.5 | 23.7 | 10.5 |
| 64.9 to 67.5 | 0.4 | 3.0 | 7.9 | 12.7 | 19.8 | 8.4 |
| 67.5 to 70.1 | 0.5 | 3.2 | 7.4 | 13.2 | 19.5 | 8.3 |
| 70.1 to 72.7 | 1.0 | 5.5 | 14.5 | 25.4 | 36.7 | 15.6 |
| 96.1 to 98.7 | 0.0 | 0.3 | 0.5 | 1.5 | 1.8 | 0.7 |
| 98.7 to 101.3 | 1.2 | 8.6 | 21.1 | 38.1 | 58.8 | 21.0 |
| 101.3 to 103.8 | 0.1 | 1.0 | 2.4 | 4.8 | 5.9 | 2.4 |

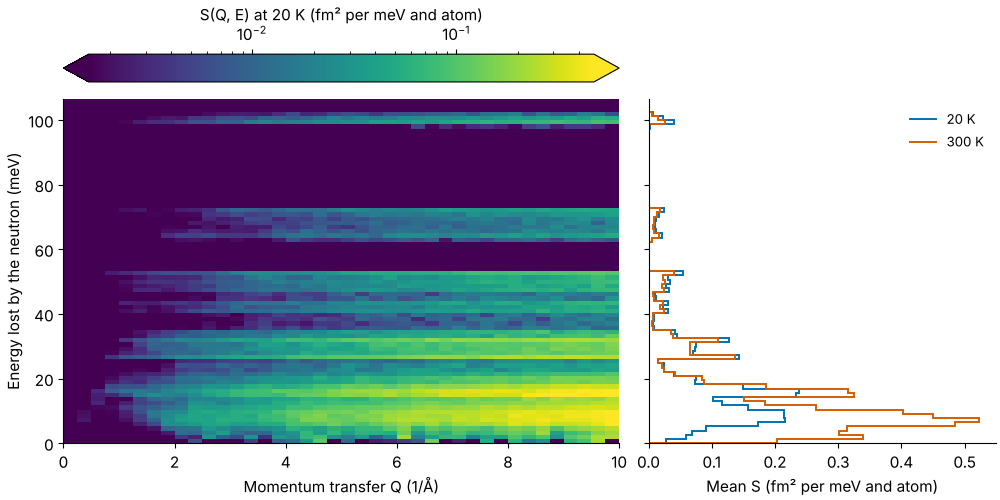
The coherent one-phonon scattering by a powder of S4 at 20 K (left, on a logarithmic scale), and its mean over Q from 2 to 10 1/Å at two temperatures (right). The speckle comes from sampling 100 vectors in each shell of Q.

These are the peaks of the mean spectrum at 20 K. A peak is a bin, 1.30 meV wide, that stands over three combined standard errors above the dip between it and any higher one. The search starts after the first bin that lies wholly above 0.1 THz, and at most the ten highest are listed.

| Energy (meV) | THz | S (fm² per meV and atom) | Standard error of S over ten batches of directions |
| --- | --- | --- | --- |
| 7.1 | 1.73 | 0.2162 | ±0.0036 |
| 16.2 | 3.92 | 0.2373 | ±0.0033 |
| 26.6 | 6.43 | 0.1437 | ±0.0020 |
| 31.8 | 7.69 | 0.1269 | ±0.0020 |
| 40.9 | 9.89 | 0.0303 | ±0.0009 |
| 43.5 | 10.51 | 0.0304 | ±0.0008 |
| 47.4 | 11.46 | 0.0319 | ±0.0005 |
| 50.0 | 12.08 | 0.0338 | ±0.0005 |
| 52.6 | 12.71 | 0.0542 | ±0.0004 |
| 99.3 | 24.01 | 0.0399 | ±0.0012 |

## Limits

As a test, six supercells were drawn from the harmonic phonons' own distribution of displacements, with zero-point motion. This is the rms force that the harmonic constants miss in them, as a share of the whole, at the first of 100, 300 and 600 K where it passes 40%. The test's supercell is smaller than the phonons', and has harmonic constants of its own. A large share need not shift an element's mean frequency much.

| T (K) | All atoms of S4 | N | V | Se | Ba |
| --- | --- | --- | --- | --- | --- |
| 600 | 36% | 43% | 35% | 31% | 36% |

The bars cover the sampling alone. Incoherent scattering, absorption, scattering by several phonons and the modes' widths are left out, as is which Q and E an instrument can reach. For N in S4 43% of the rms force isn't harmonic at 600 K, so that element's motion is rough from there. No separate long-range electric term is added to the phonons, so the splitting of longitudinal from transverse optical modes is missing at Γ and rough near it. The potential has no spins, and magnetic scattering is left out.
